# Raman spectrum: HfMo3F22, polymorph S2

The nominal charges in HfMo3F22 are Hf +4, Mo +6 and F -1.

## The Raman tensors

A vibration scatters light if it changes the polarisability. The modes are from r²SCAN+rVV10. Third-order perturbation theory in r²SCAN, in our DFT code, gives how a shift of each atom changes the cell's polarisability. It also gives an estimate of its own error.

It returned these slopes of the polarisability in Å², for a shift of each atom along each axis, and 0.00852 Å² as its estimate of any one's error. They were then made to sum to zero over the atoms, and averaged over the symmetry.

| Atom | Shift | xx | yy | zz | yz | xz | xy |
| --- | --- | --- | --- | --- | --- | --- | --- |
| F1 | x | 2.2483 | 1.1064 | 0.7144 | -0.0169 | -0.3695 | -1.6061 |
| F1 | y | -1.5253 | -5.4542 | -1.5754 | -0.7027 | 0.0463 | 1.2797 |
| F1 | z | -0.4594 | -0.8766 | -1.5923 | -1.7812 | 0.8754 | 0.0032 |
| F2 | x | 5.1743 | 1.2172 | 1.6131 | -0.0582 | 1.3019 | 0.4093 |
| F2 | y | 0.4008 | 1.0665 | 0.5536 | 0.8249 | 0.0146 | 1.3914 |
| F2 | z | 1.3551 | 0.9063 | 3.1300 | 0.4603 | 1.9139 | 0.0610 |
| F3 | x | -5.3291 | -1.4992 | -1.4880 | -0.2544 | -1.2555 | -0.7371 |
| F3 | y | -0.6571 | -1.0737 | -0.5684 | -1.0406 | -0.2045 | -1.7139 |
| F3 | z | -1.3779 | -1.1117 | -3.1479 | -0.6845 | -1.8460 | -0.2742 |
| F4 | x | 2.0468 | 1.2124 | 0.7536 | 0.0206 | -0.3439 | -1.7140 |
| F4 | y | -1.5702 | -5.8681 | -1.5277 | -0.6125 | 0.0529 | 1.2307 |
| F4 | z | -0.4349 | -0.7572 | -1.6973 | -1.9015 | 0.9461 | 0.0114 |
| F5 | x | 2.2891 | 0.8848 | 1.1172 | -0.2577 | -1.7115 | 1.0060 |
| F5 | y | 0.8847 | 2.5374 | 0.6582 | -1.4560 | -0.2788 | 0.9676 |
| F5 | z | -1.6907 | -1.4458 | -4.9168 | 0.8734 | 1.3423 | -0.2045 |
| F6 | x | -2.2402 | -1.2844 | -0.6882 | -0.0483 | 0.4716 | 1.9144 |
| F6 | y | 1.8449 | 5.1552 | 1.5860 | 0.4497 | -0.1589 | -1.3503 |
| F6 | z | 0.5671 | 0.6729 | 1.6447 | 1.8349 | -0.8756 | -0.1080 |
| F7 | x | 1.7441 | 0.7693 | 0.7388 | -0.1993 | -0.4191 | -0.9718 |
| F7 | y | -1.5057 | -2.7287 | -1.6669 | 0.2271 | 0.1208 | 0.6314 |
| F7 | z | -0.8735 | -0.5875 | -1.7428 | -1.0270 | 0.5941 | 0.1066 |
| F8 | x | 5.3311 | 1.2579 | 1.6600 | -0.0709 | 1.4214 | 0.3138 |
| F8 | y | 0.4384 | 1.0944 | 0.5679 | 0.8873 | 0.0678 | 1.5115 |
| F8 | z | 1.4673 | 0.9153 | 3.2217 | 0.4191 | 2.0005 | 0.0047 |
| F9 | x | -2.0921 | -1.0994 | -0.6715 | 0.0288 | 0.3345 | 1.6490 |
| F9 | y | 1.5442 | 5.6918 | 1.5337 | 0.6350 | -0.0154 | -1.2679 |
| F9 | z | 0.3936 | 0.7677 | 1.5443 | 1.8117 | -0.8268 | 0.0097 |
| F10 | x | -1.7533 | -0.9558 | -0.5594 | 0.0174 | 0.9782 | -0.4310 |
| F10 | y | -0.5094 | -1.7151 | 0.1177 | 0.7401 | 0.0400 | -0.4974 |
| F10 | z | 1.6841 | 1.7731 | 2.9307 | -0.0052 | -0.7271 | 0.0147 |
| F11 | x | 1.7533 | 0.9558 | 0.5594 | -0.0174 | -0.9782 | 0.4310 |
| F11 | y | 0.5094 | 1.7151 | -0.1177 | -0.7401 | -0.0400 | 0.4974 |
| F11 | z | -1.6841 | -1.7731 | -2.9307 | 0.0052 | 0.7271 | -0.0147 |
| F12 | x | 0.6932 | 0.5364 | 0.9151 | -0.7174 | -0.0740 | -0.4054 |
| F12 | y | -0.1806 | 0.4704 | 0.4984 | -0.1087 | -0.2882 | 0.0781 |
| F12 | z | 0.4518 | 0.3994 | 1.8725 | 0.1665 | 0.5248 | -0.2894 |
| F13 | x | -1.7441 | -0.7693 | -0.7388 | 0.1993 | 0.4191 | 0.9718 |
| F13 | y | 1.5057 | 2.7287 | 1.6669 | -0.2271 | -0.1208 | -0.6314 |
| F13 | z | 0.8735 | 0.5875 | 1.7428 | 1.0270 | -0.5941 | -0.1066 |
| F14 | x | -5.1481 | -1.4317 | -1.4681 | -0.1297 | -1.2044 | -0.5122 |
| F14 | y | -0.5910 | -1.1161 | -0.5549 | -0.8754 | -0.1149 | -1.4445 |
| F14 | z | -1.1611 | -1.0580 | -2.9942 | -0.5085 | -1.5115 | -0.0411 |
| F15 | x | 2.1436 | 1.1063 | 0.7806 | -0.0639 | -0.2969 | -1.7098 |
| F15 | y | -1.6820 | -5.7968 | -1.6981 | -0.6187 | -0.0116 | 1.1274 |
| F15 | z | -0.3688 | -0.7226 | -1.3814 | -1.8089 | 0.8473 | -0.0956 |
| F16 | x | 5.2030 | 1.3583 | 1.5130 | 0.0506 | 1.2340 | 0.4615 |
| F16 | y | 0.3900 | 1.0672 | 0.5198 | 0.8837 | -0.0072 | 1.3876 |
| F16 | z | 1.2186 | 1.0682 | 2.9555 | 0.4845 | 1.5746 | 0.0470 |
| F17 | x | -2.2465 | -1.3302 | -0.7280 | -0.0517 | 0.3814 | 1.7579 |
| F17 | y | 1.7313 | 5.3330 | 1.4213 | 0.3855 | 0.0022 | -1.2571 |
| F17 | z | 0.5733 | 0.7160 | 1.6455 | 1.7633 | -0.8969 | -0.0934 |
| F18 | x | -2.1958 | -0.9394 | -1.0814 | 0.3071 | 1.4669 | -1.0105 |
| F18 | y | -0.8437 | -2.6362 | -0.5987 | 1.6709 | 0.0858 | -1.0212 |
| F18 | z | 1.6179 | 1.6583 | 4.6608 | -1.0860 | -1.0625 | 0.2548 |
| F19 | x | -2.2093 | -1.0035 | -0.9055 | 0.1541 | 1.4223 | -1.0243 |
| F19 | y | -0.9565 | -2.8314 | -1.0913 | 1.6671 | 0.1902 | -1.0607 |
| F19 | z | 1.4244 | 1.6273 | 5.0509 | -1.2003 | -0.9809 | 0.0906 |
| F20 | x | 5.3291 | 1.4992 | 1.4880 | 0.2544 | 1.2555 | 0.7371 |
| F20 | y | 0.6571 | 1.0737 | 0.5684 | 1.0406 | 0.2045 | 1.7139 |
| F20 | z | 1.3779 | 1.1117 | 3.1479 | 0.6845 | 1.8460 | 0.2742 |
| F21 | x | 2.0921 | 1.0994 | 0.6715 | -0.0288 | -0.3345 | -1.6490 |
| F21 | y | -1.5442 | -5.6918 | -1.5337 | -0.6350 | 0.0154 | 1.2679 |
| F21 | z | -0.3936 | -0.7677 | -1.5443 | -1.8117 | 0.8268 | -0.0097 |
| F22 | x | -5.2179 | -1.2293 | -1.6494 | 0.0016 | -1.3220 | -0.3875 |
| F22 | y | -0.4041 | -1.0465 | -0.5572 | -0.8236 | -0.0731 | -1.4123 |
| F22 | z | -1.3393 | -0.8742 | -3.2211 | -0.5130 | -1.9324 | -0.0355 |
| F23 | x | -5.3311 | -1.2579 | -1.6600 | 0.0709 | -1.4214 | -0.3138 |
| F23 | y | -0.4384 | -1.0944 | -0.5679 | -0.8873 | -0.0678 | -1.5115 |
| F23 | z | -1.4673 | -0.9153 | -3.2217 | -0.4191 | -2.0005 | -0.0047 |
| F24 | x | 2.3133 | 0.9629 | 1.0610 | -0.3491 | -1.6857 | 1.0708 |
| F24 | y | 0.9338 | 2.6450 | 0.6216 | -1.6399 | -0.2500 | 1.0142 |
| F24 | z | -1.7093 | -1.5469 | -4.6891 | 1.0491 | 1.2288 | -0.2167 |
| F25 | x | -2.0468 | -1.2124 | -0.7536 | -0.0206 | 0.3439 | 1.7140 |
| F25 | y | 1.5702 | 5.8681 | 1.5277 | 0.6125 | -0.0529 | -1.2307 |
| F25 | z | 0.4349 | 0.7572 | 1.6973 | 1.9015 | -0.9461 | -0.0114 |
| F26 | x | 0.6886 | 1.4246 | 0.0195 | 0.2309 | -0.3334 | 0.2452 |
| F26 | y | 0.4456 | 0.1987 | 0.6536 | 0.4884 | 0.2405 | 0.5770 |
| F26 | z | 0.2016 | 1.0768 | 1.2385 | 0.5448 | 0.0271 | 0.2411 |
| F27 | x | 2.2402 | 1.2844 | 0.6882 | 0.0483 | -0.4716 | -1.9144 |
| F27 | y | -1.8449 | -5.1552 | -1.5860 | -0.4497 | 0.1589 | 1.3503 |
| F27 | z | -0.5671 | -0.6729 | -1.6447 | -1.8349 | 0.8756 | 0.1080 |
| F28 | x | -2.3133 | -0.9629 | -1.0610 | 0.3491 | 1.6857 | -1.0708 |
| F28 | y | -0.9338 | -2.6450 | -0.6216 | 1.6399 | 0.2500 | -1.0142 |
| F28 | z | 1.7093 | 1.5469 | 4.6891 | -1.0491 | -1.2288 | 0.2167 |
| F29 | x | -5.2030 | -1.3583 | -1.5130 | -0.0506 | -1.2340 | -0.4615 |
| F29 | y | -0.3900 | -1.0672 | -0.5198 | -0.8837 | 0.0072 | -1.3876 |
| F29 | z | -1.2186 | -1.0682 | -2.9555 | -0.4845 | -1.5746 | -0.0470 |
| F30 | x | 2.1958 | 0.9394 | 1.0814 | -0.3071 | -1.4669 | 1.0105 |
| F30 | y | 0.8437 | 2.6362 | 0.5987 | -1.6709 | -0.0858 | 1.0212 |
| F30 | z | -1.6179 | -1.6583 | -4.6608 | 1.0860 | 1.0625 | -0.2548 |
| F31 | x | 2.2093 | 1.0035 | 0.9055 | -0.1541 | -1.4223 | 1.0243 |
| F31 | y | 0.9565 | 2.8314 | 1.0913 | -1.6671 | -0.1902 | 1.0607 |
| F31 | z | -1.4244 | -1.6273 | -5.0509 | 1.2003 | 0.9809 | -0.0906 |
| F32 | x | -2.1436 | -1.1063 | -0.7806 | 0.0639 | 0.2969 | 1.7098 |
| F32 | y | 1.6820 | 5.7968 | 1.6981 | 0.6187 | 0.0116 | -1.1274 |
| F32 | z | 0.3688 | 0.7226 | 1.3814 | 1.8089 | -0.8473 | 0.0956 |
| F33 | x | -2.2891 | -0.8848 | -1.1172 | 0.2577 | 1.7115 | -1.0060 |
| F33 | y | -0.8847 | -2.5374 | -0.6582 | 1.4560 | 0.2788 | -0.9676 |
| F33 | z | 1.6907 | 1.4458 | 4.9168 | -0.8734 | -1.3423 | 0.2045 |
| F34 | x | 5.2179 | 1.2293 | 1.6494 | -0.0016 | 1.3220 | 0.3875 |
| F34 | y | 0.4041 | 1.0465 | 0.5572 | 0.8236 | 0.0731 | 1.4123 |
| F34 | z | 1.3393 | 0.8742 | 3.2211 | 0.5130 | 1.9324 | 0.0355 |
| F35 | x | -2.0518 | -0.9220 | -1.0360 | 0.2095 | 1.4238 | -1.0119 |
| F35 | y | -0.8389 | -2.7706 | -0.8669 | 1.7698 | 0.1449 | -1.0789 |
| F35 | z | 1.4405 | 1.6962 | 5.1505 | -1.1945 | -1.1508 | 0.1867 |
| F36 | x | 5.1481 | 1.4317 | 1.4681 | 0.1297 | 1.2044 | 0.5122 |
| F36 | y | 0.5910 | 1.1161 | 0.5549 | 0.8754 | 0.1149 | 1.4445 |
| F36 | z | 1.1611 | 1.0580 | 2.9942 | 0.5085 | 1.5115 | 0.0411 |
| F37 | x | 2.2465 | 1.3302 | 0.7280 | 0.0517 | -0.3814 | -1.7579 |
| F37 | y | -1.7313 | -5.3330 | -1.4213 | -0.3855 | -0.0022 | 1.2571 |
| F37 | z | -0.5733 | -0.7160 | -1.6455 | -1.7633 | 0.8969 | 0.0934 |
| F38 | x | -2.1919 | -0.8998 | -1.0659 | 0.2924 | 1.6928 | -1.0532 |
| F38 | y | -0.9574 | -2.7304 | -0.7589 | 1.5696 | 0.3096 | -0.9863 |
| F38 | z | 1.6937 | 1.5211 | 4.7510 | -1.0151 | -1.2697 | 0.2318 |
| F39 | x | -5.1743 | -1.2172 | -1.6131 | 0.0582 | -1.3019 | -0.4093 |
| F39 | y | -0.4008 | -1.0665 | -0.5536 | -0.8249 | -0.0146 | -1.3914 |
| F39 | z | -1.3551 | -0.9063 | -3.1300 | -0.4603 | -1.9139 | -0.0610 |
| F40 | x | 2.1919 | 0.8998 | 1.0659 | -0.2924 | -1.6928 | 1.0532 |
| F40 | y | 0.9574 | 2.7304 | 0.7589 | -1.5696 | -0.3096 | 0.9863 |
| F40 | z | -1.6937 | -1.5211 | -4.7510 | 1.0151 | 1.2697 | -0.2318 |
| F41 | x | 2.0518 | 0.9220 | 1.0360 | -0.2095 | -1.4238 | 1.0119 |
| F41 | y | 0.8389 | 2.7706 | 0.8669 | -1.7698 | -0.1449 | 1.0789 |
| F41 | z | -1.4405 | -1.6962 | -5.1505 | 1.1945 | 1.1508 | -0.1867 |
| F42 | x | -2.2483 | -1.1064 | -0.7144 | 0.0169 | 0.3695 | 1.6061 |
| F42 | y | 1.5253 | 5.4542 | 1.5754 | 0.7027 | -0.0463 | -1.2797 |
| F42 | z | 0.4594 | 0.8766 | 1.5923 | 1.7812 | -0.8754 | -0.0032 |
| F43 | x | -0.6932 | -0.5364 | -0.9151 | 0.7174 | 0.0740 | 0.4054 |
| F43 | y | 0.1806 | -0.4704 | -0.4984 | 0.1087 | 0.2882 | -0.0781 |
| F43 | z | -0.4518 | -0.3994 | -1.8725 | -0.1665 | -0.5248 | 0.2894 |
| F44 | x | -0.6886 | -1.4246 | -0.0195 | -0.2309 | 0.3334 | -0.2452 |
| F44 | y | -0.4456 | -0.1987 | -0.6536 | -0.4884 | -0.2405 | -0.5770 |
| F44 | z | -0.2016 | -1.0768 | -1.2385 | -0.5448 | -0.0271 | -0.2411 |
| Mo1 | x | 0.1037 | -0.0301 | 0.2056 | -0.0737 | 0.2659 | 0.0024 |
| Mo1 | y | -0.0119 | -0.1886 | -0.1819 | -0.1195 | 0.3327 | 0.0809 |
| Mo1 | z | -0.1423 | -0.3528 | -0.0343 | 0.0697 | 0.0631 | -0.0859 |
| Mo2 | x | -0.0210 | -0.1919 | 0.1062 | -0.1869 | 0.0773 | -0.2877 |
| Mo2 | y | 0.0777 | 0.6754 | 0.5577 | 0.0014 | 0.1343 | 0.0617 |
| Mo2 | z | 0.0223 | -0.1851 | -0.3939 | -0.1590 | -0.0225 | 0.0554 |
| Mo3 | x | -0.1037 | 0.0301 | -0.2056 | 0.0737 | -0.2659 | -0.0024 |
| Mo3 | y | 0.0119 | 0.1886 | 0.1819 | 0.1195 | -0.3327 | -0.0809 |
| Mo3 | z | 0.1423 | 0.3528 | 0.0343 | -0.0697 | -0.0631 | 0.0859 |
| Mo4 | x | 0.0210 | 0.1919 | -0.1062 | 0.1869 | -0.0773 | 0.2877 |
| Mo4 | y | -0.0777 | -0.6754 | -0.5577 | -0.0014 | -0.1343 | -0.0617 |
| Mo4 | z | -0.0223 | 0.1851 | 0.3939 | 0.1590 | 0.0225 | -0.0554 |
| Mo5 | x | 0.0858 | -0.1167 | 0.2305 | -0.1404 | 0.2113 | 0.0262 |
| Mo5 | y | -0.3150 | -0.1753 | 0.1161 | 0.1099 | 0.0592 | 0.1003 |
| Mo5 | z | -0.0030 | -0.2024 | -0.4386 | -0.0773 | 0.1720 | 0.1370 |
| Mo6 | x | -0.0858 | 0.1167 | -0.2305 | 0.1404 | -0.2113 | -0.0262 |
| Mo6 | y | 0.3150 | 0.1753 | -0.1161 | -0.1099 | -0.0592 | -0.1003 |
| Mo6 | z | 0.0030 | 0.2024 | 0.4386 | 0.0773 | -0.1720 | -0.1370 |
| Hf1 | x | -0.0033 | -0.5192 | 0.5170 | -0.5414 | 0.3151 | -0.7907 |
| Hf1 | y | -0.1144 | -1.3970 | -0.3454 | 0.0987 | 0.9128 | 0.5828 |
| Hf1 | z | 0.0617 | 0.0016 | 0.7071 | -0.6582 | -0.5934 | 0.3428 |
| Hf2 | x | 0.0033 | 0.5192 | -0.5170 | 0.5414 | -0.3151 | 0.7907 |
| Hf2 | y | 0.1144 | 1.3970 | 0.3454 | -0.0987 | -0.9128 | -0.5828 |
| Hf2 | z | -0.0617 | -0.0016 | -0.7071 | 0.6582 | 0.5934 | -0.3428 |

Summing over the atoms with a mode's eigenvector, over the roots of the masses, gives its Raman tensor, in Å²/√amu. A degenerate mode has one for each partner.

| cm⁻¹ | Symmetry | xx | yy | zz | yz | xz | xy |
| --- | --- | --- | --- | --- | --- | --- | --- |
| 35.7 | Ag | 0.023 | -0.012 | 0.003 | -0.003 | -0.035 | 0.069 |
| 39.1 | Ag | 0.006 | -0.006 | 0.037 | 0.006 | -0.007 | -0.005 |
| 41.4 | Ag | -0.069 | 0.033 | 0.040 | 0.000 | -0.004 | -0.002 |
| 45.5 | Ag | 0.008 | 0.001 | -0.009 | 0.009 | 0.007 | -0.018 |
| 48.6 | Ag | -0.001 | -0.005 | 0.007 | -0.014 | 0.006 | -0.019 |
| 50.4 | Ag | 0.014 | -0.017 | 0.054 | 0.034 | 0.008 | 0.002 |
| 60.1 | Ag | -0.014 | -0.002 | -0.001 | 0.021 | 0.002 | 0.004 |
| 63.1 | Ag | -0.023 | -0.006 | -0.011 | -0.005 | 0.003 | 0.006 |
| 64.0 | Ag | -0.033 | 0.009 | -0.031 | -0.025 | -0.004 | 0.004 |
| 70.8 | Ag | 0.006 | 0.001 | -0.011 | -0.010 | -0.002 | -0.007 |
| 74.4 | Ag | 0.016 | 0.015 | 0.016 | -0.016 | 0.016 | -0.021 |
| 82.5 | Ag | -0.016 | 0.009 | -0.022 | -0.003 | 0.001 | 0.048 |
| 84.8 | Ag | -0.028 | 0.003 | -0.002 | -0.027 | 0.028 | 0.013 |
| 86.0 | Ag | -0.025 | -0.030 | 0.000 | -0.027 | 0.018 | -0.032 |
| 90.3 | Ag | 0.004 | 0.005 | -0.003 | 0.004 | -0.008 | -0.016 |
| 92.1 | Ag | 0.048 | -0.015 | 0.002 | -0.001 | 0.003 | -0.022 |
| 96.2 | Ag | -0.002 | -0.076 | -0.035 | 0.013 | -0.046 | -0.046 |
| 96.8 | Ag | -0.022 | -0.016 | -0.051 | 0.018 | -0.011 | 0.032 |
| 98.2 | Ag | -0.030 | -0.036 | 0.062 | -0.064 | 0.005 | -0.040 |
| 119.2 | Ag | 0.018 | -0.020 | 0.008 | -0.019 | 0.014 | -0.050 |
| 123.0 | Ag | -0.207 | 0.133 | 0.213 | 0.033 | 0.121 | 0.056 |
| 131.8 | Ag | -0.007 | 0.002 | 0.010 | -0.017 | 0.030 | -0.043 |
| 133.8 | Ag | 0.003 | -0.027 | -0.023 | 0.013 | 0.005 | -0.001 |
| 136.8 | Ag | 0.199 | 0.161 | -0.070 | -0.106 | 0.029 | 0.011 |
| 139.1 | Ag | 0.027 | -0.001 | -0.074 | -0.037 | -0.026 | 0.007 |
| 142.3 | Ag | -0.026 | 0.017 | -0.012 | 0.046 | -0.017 | 0.038 |
| 145.7 | Ag | -0.001 | -0.128 | 0.015 | -0.019 | 0.042 | -0.060 |
| 147.9 | Ag | 0.152 | -0.108 | 0.023 | 0.066 | -0.014 | -0.019 |
| 150.8 | Ag | 0.072 | -0.036 | -0.066 | 0.079 | -0.038 | 0.069 |
| 154.3 | Ag | 0.028 | -0.023 | 0.056 | -0.002 | 0.061 | -0.053 |
| 155.0 | Ag | 0.039 | -0.087 | -0.031 | -0.022 | -0.051 | -0.031 |
| 162.4 | Ag | -0.004 | 0.070 | -0.055 | 0.076 | -0.026 | 0.093 |
| 165.2 | Ag | -0.068 | 0.007 | 0.062 | 0.007 | 0.047 | 0.028 |
| 175.7 | Ag | -0.008 | -0.009 | 0.018 | -0.016 | 0.024 | -0.065 |
| 201.7 | Ag | 0.445 | -0.176 | 0.085 | 0.125 | -0.190 | -0.077 |
| 217.3 | Ag | 0.179 | 0.040 | -0.319 | -0.170 | 0.011 | 0.006 |
| 239.5 | Ag | -0.051 | 0.001 | 0.098 | 0.118 | -0.044 | -0.049 |
| 241.9 | Ag | -0.017 | -0.029 | 0.071 | 0.014 | -0.037 | -0.012 |
| 245.7 | Ag | -0.027 | 0.030 | -0.012 | -0.002 | -0.030 | 0.043 |
| 247.8 | Ag | -0.033 | 0.115 | -0.128 | -0.003 | 0.017 | 0.049 |
| 254.3 | Ag | -0.028 | 0.045 | -0.018 | -0.009 | 0.018 | 0.017 |
| 255.8 | Ag | -0.076 | 0.023 | 0.024 | -0.142 | 0.138 | -0.061 |
| 261.4 | Ag | -0.048 | 0.146 | -0.153 | 0.035 | 0.055 | 0.177 |
| 263.9 | Ag | 0.078 | 0.021 | 0.000 | 0.065 | -0.086 | 0.050 |
| 268.5 | Ag | 0.024 | -0.091 | -0.007 | 0.046 | -0.037 | -0.007 |
| 304.7 | Ag | -0.071 | -0.012 | 0.060 | 0.130 | -0.053 | 0.083 |
| 308.2 | Ag | -0.081 | -0.116 | 0.232 | -0.275 | 0.272 | -0.370 |
| 308.7 | Ag | 0.932 | -0.438 | -0.399 | 0.044 | -0.495 | -0.056 |
| 309.9 | Ag | -1.068 | 1.167 | -0.059 | -0.236 | 0.537 | 0.579 |
| 311.8 | Ag | 0.814 | -0.577 | -0.199 | 0.235 | -0.526 | -0.072 |
| 312.2 | Ag | -0.019 | 0.229 | -0.240 | 0.627 | -0.447 | 0.828 |
| 313.6 | Ag | -0.197 | -0.560 | 0.736 | -0.548 | 0.573 | -1.145 |
| 316.5 | Ag | -0.361 | 0.718 | -0.388 | -0.385 | 0.391 | 0.330 |
| 320.3 | Ag | -1.156 | -0.791 | 1.994 | 1.363 | -0.113 | 0.020 |
| 351.8 | Ag | -0.001 | 0.021 | -0.019 | 0.022 | -0.094 | 0.232 |
| 387.3 | Ag | -0.100 | -0.218 | 0.229 | 0.210 | 0.256 | 0.102 |
| 494.1 | Ag | 0.286 | 0.508 | 0.721 | 0.108 | 0.047 | 0.023 |
| 503.0 | Ag | -0.006 | 0.257 | -0.275 | 0.280 | -0.086 | 0.215 |
| 634.2 | Ag | -0.028 | 0.846 | -0.816 | 0.855 | 0.397 | -0.989 |
| 641.2 | Ag | -1.249 | 1.125 | 0.371 | -0.575 | -1.690 | -0.411 |
| 643.1 | Ag | -0.719 | 1.515 | -0.826 | 0.690 | -0.264 | -1.266 |
| 644.2 | Ag | 0.329 | -0.179 | -0.577 | 0.575 | 0.840 | -0.097 |
| 644.7 | Ag | 0.539 | 0.306 | -0.523 | 0.772 | 0.753 | -0.524 |
| 647.9 | Ag | 0.312 | -0.702 | 0.119 | -0.122 | 0.371 | 0.354 |
| 653.5 | Ag | 0.064 | 0.080 | -0.218 | 0.231 | 0.104 | 0.079 |
| 686.7 | Ag | -1.016 | -1.092 | -1.069 | 0.007 | 0.336 | 0.110 |
| 697.3 | Ag | -0.284 | -0.157 | -0.282 | 0.052 | -0.214 | 0.094 |
| 699.7 | Ag | 0.216 | 0.201 | 0.298 | -0.029 | 0.049 | 0.209 |
| 702.2 | Ag | 0.423 | 0.596 | 0.638 | -0.037 | 0.025 | 0.002 |
| 707.2 | Ag | -0.209 | -0.110 | -0.195 | -0.032 | -0.009 | 0.047 |
| 713.1 | Ag | -0.010 | 0.031 | -0.070 | 0.062 | 0.044 | -0.134 |
| 717.2 | Ag | -0.266 | -0.374 | -0.165 | -0.160 | 0.006 | 0.050 |
| 733.7 | Ag | 1.953 | 1.796 | 1.788 | -0.049 | 0.066 | 0.042 |
| 734.8 | Ag | -3.018 | -3.065 | -2.877 | 0.007 | -0.010 | 0.022 |
| 735.4 | Ag | 2.835 | 2.905 | 2.813 | -0.091 | -0.057 | -0.003 |
| 755.9 | Ag | 0.639 | 0.583 | 0.721 | 0.022 | -0.091 | -0.026 |
| 764.8 | Ag | -0.061 | 0.096 | 0.017 | 0.020 | -0.064 | -0.025 |
| 776.9 | Ag | 0.076 | -0.071 | -0.010 | -0.021 | -0.011 | 0.014 |

## The lines of a powder

A powder sees only a tensor's mean a and its anisotropy γ, summed in squares over any partners. The activity, here for each primitive cell, is 45a² + 7γ², and the depolarisation ratio is 3γ²/(45a² + 4γ²), which is 0.75 unless the mode keeps the whole symmetry. For the strongest line, at 735 cm⁻¹ (Ag), a² = 8.9218 and γ² = 0.0307 Å⁴/amu, so 45a² + 7γ² = 401.70. A line's area is the activity times (ν₀ − ν)⁴ (n + 1)/ν, where ν₀ is the laser's 18,797 cm⁻¹ and n is the mode's occupation, here 0.030 at 300 K. As the share of the light that is sent straight back, this line's is 49.5 × 10⁻⁹ per cm and steradian.

| cm⁻¹ | Symmetry | a² | γ² | Activity (Å⁴/amu) | Depolarisation | Area (strongest = 100) | Kinetic energy and motion |
| --- | --- | --- | --- | --- | --- | --- | --- |
| 35.7 | Ag | 0 | 0.0189 | 0.133 | 0.74 | 4.9 | F 56%, Mo 44% |
| 39.1 | Ag | 0.0002 | 0.0018 | 0.0197 | 0.39 | 0.6 | F 56%, Mo 43% |
| 41.4 | Ag | 0 | 0.0113 | 0.0792 | 0.75 | 2.2 | F 55%, Mo 44% |
| 45.5 | Ag | 0 | 0.0016 | 0.0113 | 0.75 | 0.3 | Hf 41%, F 37%, Mo 22% |
| 48.6 | Ag | 0 | 0.0019 | 0.0135 | 0.75 | 0.3 | F 54%, Mo 38% |
| 50.4 | Ag | 0.0003 | 0.0074 | 0.0647 | 0.52 | 1.2 | F 57%, Mo 43% |
| 60.1 | Ag | 0 | 0.0015 | 0.0119 | 0.61 | 0.2 | F 48%, Mo 36%, Hf 16% |
| 63.1 | Ag | 0.0002 | 0.0004 | 0.0106 | 0.13 | 0.1 | F 52%, Mo 37% |
| 64.0 | Ag | 0.0003 | 0.0036 | 0.0405 | 0.36 | 0.5 | F 54%, Mo 45% |
| 70.8 | Ag | 0 | 0.0006 | 0.0046 | 0.73 | 0.0 | F 58%, Mo 42% |
| 74.4 | Ag | 0.0002 | 0.0028 | 0.0303 | 0.38 | 0.3 | F 92% |
| 82.5 | Ag | 0.0001 | 0.0078 | 0.0588 | 0.66 | 0.4 | F 96% |
| 84.8 | Ag | 0.0001 | 0.0059 | 0.0452 | 0.65 | 0.3 | F 94% |
| 86.0 | Ag | 0.0003 | 0.0069 | 0.0633 | 0.48 | 0.4 | F 97% |
| 90.3 | Ag | 0 | 0.0011 | 0.0076 | 0.71 | 0.0 | F 97% |
| 92.1 | Ag | 0.0001 | 0.0046 | 0.0381 | 0.57 | 0.2 | F 95% |
| 96.2 | Ag | 0.0014 | 0.0171 | 0.184 | 0.39 | 1.1 | F 96% |
| 96.8 | Ag | 0.0009 | 0.0054 | 0.0776 | 0.26 | 0.4 | F 97% |
| 98.2 | Ag | 0 | 0.0264 | 0.185 | 0.75 | 1.0 | F 98% |
| 119.2 | Ag | 0 | 0.0103 | 0.0726 | 0.75 | 0.3 | F 81%, Hf 16% |
| 123.0 | Ag | 0.0021 | 0.206 | 1.54 | 0.67 | 5.7 | F 90% |
| 131.8 | Ag | 0 | 0.0092 | 0.0645 | 0.75 | 0.2 | F 86% |
| 133.8 | Ag | 0.0002 | 0.0014 | 0.0212 | 0.25 | 0.1 | F 96% |
| 136.8 | Ag | 0.0093 | 0.1000 | 1.12 | 0.37 | 3.4 | Hf 52%, F 47% |
| 139.1 | Ag | 0.0002 | 0.0145 | 0.112 | 0.63 | 0.3 | F 98% |
| 142.3 | Ag | 0 | 0.0130 | 0.0934 | 0.72 | 0.3 | F 97% |
| 145.7 | Ag | 0.0014 | 0.0355 | 0.313 | 0.51 | 0.9 | F 97% |
| 147.9 | Ag | 0.0005 | 0.0657 | 0.481 | 0.69 | 1.3 | F 99% |
| 150.8 | Ag | 0.0001 | 0.0534 | 0.378 | 0.73 | 1.0 | F 98% |
| 154.3 | Ag | 0.0004 | 0.0241 | 0.187 | 0.63 | 0.5 | F 98% |
| 155.0 | Ag | 0.0007 | 0.0241 | 0.199 | 0.57 | 0.5 | F 97% |
| 162.4 | Ag | 0 | 0.0571 | 0.400 | 0.75 | 0.9 | F 75%, Hf 23% |
| 165.2 | Ag | 0 | 0.0219 | 0.153 | 0.75 | 0.3 | F 93% |
| 175.7 | Ag | 0 | 0.0161 | 0.113 | 0.75 | 0.2 | F 61%, Hf 39% |
| 201.7 | Ag | 0.0139 | 0.464 | 3.87 | 0.56 | 6.2 | F 86% |
| 217.3 | Ag | 0.0011 | 0.285 | 2.05 | 0.72 | 2.9 | F 95% |
| 239.5 | Ag | 0.0003 | 0.0715 | 0.512 | 0.72 | 0.6 | F 73%, Mo 27% |
| 241.9 | Ag | 0.0001 | 0.0141 | 0.102 | 0.71 | 0.1 | F 74%, Mo 26% |
| 245.7 | Ag | 0 | 0.0109 | 0.0768 | 0.74 | 0.1 | F 75%, Mo 25% |
| 247.8 | Ag | 0.0002 | 0.0533 | 0.384 | 0.71 | 0.4 | F 76%, Mo 23% |
| 254.3 | Ag | 0 | 0.0067 | 0.0470 | 0.75 | 0.1 | F 78%, Mo 22% |
| 255.8 | Ag | 0.0001 | 0.139 | 0.978 | 0.74 | 1.1 | F 80%, Mo 19% |
| 261.4 | Ag | 0.0003 | 0.176 | 1.25 | 0.73 | 1.3 | F 79%, Mo 21% |
| 263.9 | Ag | 0.0011 | 0.0475 | 0.380 | 0.60 | 0.4 | F 79%, Mo 21% |
| 268.5 | Ag | 0.0006 | 0.0213 | 0.176 | 0.57 | 0.2 | F 80%, Mo 20% |
| 304.7 | Ag | 0.0001 | 0.0925 | 0.650 | 0.74 | 0.5 | F 100% |
| 308.2 | Ag | 0.0001 | 0.968 | 6.78 | 0.75 | 5.6 | F 100% |
| 308.7 | Ag | 0.0010 | 2.58 | 18.1 | 0.75 | 14.8 | F 100% |
| 309.9 | Ag | 0.0002 | 5.80 | 40.6 | 0.75 | 33.0 | F 100% |
| 311.8 | Ag | 0.0002 | 2.56 | 17.9 | 0.75 | 14.4 | F 100% |
| 312.2 | Ag | 0.0001 | 4.00 | 28.0 | 0.75 | 22.5 | F 100% |
| 313.6 | Ag | 0 | 7.16 | 50.1 | 0.75 | 40.0 | F 100% |
| 316.5 | Ag | 0.0001 | 2.42 | 17.0 | 0.75 | 13.4 | F 100% |
| 320.3 | Ag | 0.0002 | 14.5 | 102 | 0.75 | 78.6 | F 100% |
| 351.8 | Ag | 0 | 0.190 | 1.33 | 0.75 | 0.9 | F 98%; stretches Hf–F |
| 387.3 | Ag | 0.0009 | 0.521 | 3.69 | 0.74 | 2.2 | F 100%; stretches Hf–F |
| 494.1 | Ag | 0.255 | 0.185 | 12.8 | 0.05 | 5.3 | F 97%; stretches Hf–F |
| 503.0 | Ag | 0.0001 | 0.606 | 4.25 | 0.75 | 1.7 | F 92%; stretches Hf–F |
| 634.2 | Ag | 0 | 7.67 | 53.7 | 0.75 | 16.1 | F 98%; stretches Mo–F |
| 641.2 | Ag | 0.0067 | 14.5 | 102 | 0.75 | 30.1 | F 100%; stretches Mo–F |
| 643.1 | Ag | 0.0001 | 11.7 | 81.8 | 0.75 | 24.2 | F 100%; stretches Mo–F |
| 644.2 | Ag | 0.0202 | 3.76 | 27.2 | 0.71 | 8.0 | F 100%; stretches Mo–F |
| 644.7 | Ag | 0.0116 | 5.25 | 37.3 | 0.73 | 11.0 | F 100%; stretches Mo–F |
| 647.9 | Ag | 0.0081 | 1.70 | 12.3 | 0.71 | 3.6 | F 99%; stretches Mo–F |
| 653.5 | Ag | 0.0006 | 0.296 | 2.10 | 0.73 | 0.6 | F 90%; stretches Hf–F |
| 686.7 | Ag | 1.12 | 0.379 | 53.1 | 0.02 | 14.4 | F 92%; stretches Hf–F |
| 697.3 | Ag | 0.0580 | 0.188 | 3.92 | 0.17 | 1.0 | F 75%, Mo 25%; stretches Mo–F |
| 699.7 | Ag | 0.0568 | 0.149 | 3.60 | 0.14 | 1.0 | F 75%, Mo 25%; stretches Mo–F |
| 702.2 | Ag | 0.305 | 0.0447 | 14.0 | 0.01 | 3.7 | F 75%, Mo 25%; stretches Mo–F |
| 707.2 | Ag | 0.0293 | 0.0188 | 1.45 | 0.04 | 0.4 | F 74%, Mo 26%; stretches Mo–F |
| 713.1 | Ag | 0.0003 | 0.0793 | 0.567 | 0.72 | 0.1 | F 74%, Mo 26%; stretches Mo–F |
| 717.2 | Ag | 0.0720 | 0.117 | 4.06 | 0.09 | 1.0 | F 74%, Mo 26%; stretches Mo–F |
| 733.7 | Ag | 3.41 | 0.0517 | 154 | 0.00 | 38.3 | F 99%; stretches Mo–F |
| 734.8 | Ag | 8.92 | 0.0307 | 402 | 0.00 | 100.0 | F 100%; stretches Mo–F |
| 735.4 | Ag | 8.13 | 0.0415 | 366 | 0.00 | 91.0 | F 100%; stretches Mo–F |
| 755.9 | Ag | 0.420 | 0.0427 | 19.2 | 0.01 | 4.6 | F 72%, Mo 28%; stretches Mo–F |
| 764.8 | Ag | 0.0003 | 0.0340 | 0.252 | 0.68 | 0.1 | F 71%, Mo 29%; stretches Mo–F |
| 776.9 | Ag | 0 | 0.0187 | 0.131 | 0.75 | 0.0 | F 71%, Mo 29%; stretches Mo–F |

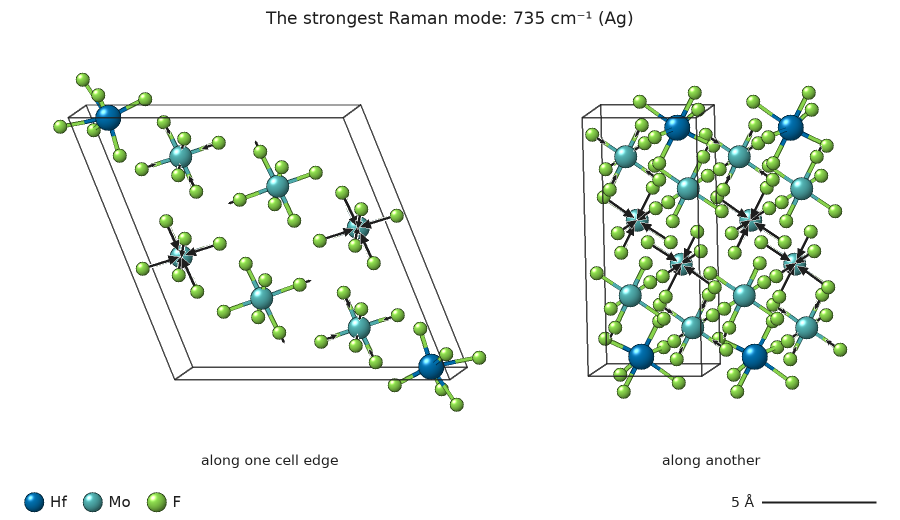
The strongest Raman mode of polymorph S2 of HfMo3F22, at 735 cm⁻¹ (Ag). Its kinetic energy and motion: F 100%; stretches Mo–F. The arrows give the atoms' displacements, much enlarged and seen along two edges of the cell. Those under 15% of the largest are left out.

With each line a Lorentzian of 6 cm⁻¹, an assumed width, the spectrum's peaks are as follows, in % of the tallest.

| cm⁻¹ | Height |
| --- | --- |
| 36 | 2.6 |
| 50 | 1.0 |
| 64 | 0.5 |
| 74 | 0.3 |
| 85 | 0.6 |
| 97 | 1.2 |
| 123 | 2.8 |
| 137 | 2.0 |
| 148 | 1.4 |
| 162 | 0.7 |
| 176 | 0.3 |
| 202 | 2.9 |
| 217 | 1.5 |
| 240 | 0.6 |
| 248 | 0.6 |
| 256 | 1.0 |
| 262 | 1.2 |
| 312 | 50.7 |
| 320 | 44.8 |
| 351 | 1.1 |
| 387 | 1.2 |
| 494 | 2.5 |
| 503 | 1.1 |
| 635 | 11.7 |
| 642 | 29.1 |
| 687 | 7.2 |
| 702 | 3.3 |
| 735 | 100.0 |
| 756 | 4.2 |

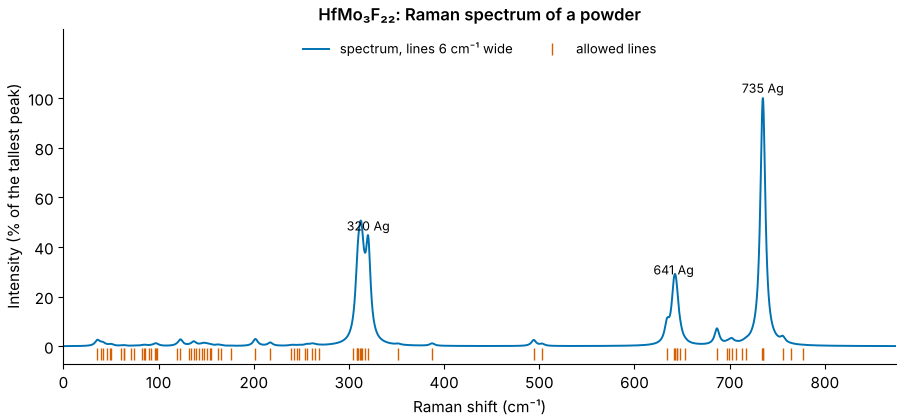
The Stokes Raman spectrum of a powder of polymorph S2 of HfMo3F22, for a laser at 532 nm and 300 K, with resonance left out, with an assumed width of 6 cm⁻¹. The ticks mark every real line that symmetry allows.

## Error bars

The program's estimate of 0.00852 Å² is 0% of the largest slope, 5.87 Å². An area goes as a slope's square, so the strongest lines' areas are within about 1%, and weak lines' less well.

The error bars are numerical, and rounded up. They leave out the functional's own error, which is usually the larger, and all effects of temperature.

```
Our DFT code, r²SCAN, the Raman tensors by third-order perturbation theory: 52 atoms (P-1 at rest), 3×2×2 k-points, 500 eV, 15 s on one NVIDIA H100 GPU
```

## Limits

The polarisability is the static one. Widths are assumed, and overtones and longitudinal lines are left out.
